# The melt: density, structure, diffusion, conductivity and viscosity: Al3Co2Cu9B2P2Cl36, polymorph F2

The nominal charges in Al3Co2Cu9B2P2Cl36 are Al +3, Co +3, Cu +1, B +3, P +3 and Cl -1.

Classical molecular dynamics of the melt in a learned interatomic potential, with diffusion from mean squared displacements and viscosity from the Green–Kubo relation. A melt has no memory of a polymorph, so this holds for the composition. The box holds 432 atoms for 82 ps, so the melt cannot part into two liquids or lose a gas as a real one might, and diffusion in so small a box is somewhat too slow. The nuclei are classical, and the potential has no explicit electrons.

A box of 432 atoms was melted at 1040 K and drawn out into a cube. Copies were run at 1.05, 1.2 and 1.35 times 720 K, a working value that was set from the runs on polymorph F2 and is not a melting point. Each settled for 12 ps and was measured for 20 ps at zero pressure, and then ran for 50 ps at its mean volume with a weak thermostat. The time step was 2 fs.

A run is left out if it swelled to over 2.5 times the volume of the crystal at rest, as when something boils off, or if its volume drifted steadily by over 6% from the first three tenths of the measured stretch to the last three. So is any run hotter than one that swelled.

| T (K) | Volume over the crystal's | Drift (%) | Kept |
| --- | --- | --- | --- |
| 760 | 1.58 ± 0.02 | -1.2 | yes |
| 860 | 1.64 ± 0.06 | 9.1 | no |
| 970 | 1.74 ± 0.03 | 4.2 | no |

## Density and heat capacity

The enthalpy is measured from the crystal at rest, whose volume is 24.03 Å³ per atom. Errors are from five blocks, and are doubled, since a melt's blocks are correlated. The density is 1.66054 × 39.454/V, where 39.454 is the mean atomic mass.

| T set (K) | T found (K) | Enthalpy (meV/atom) | V (Å³/atom) | Density (g/cm³) |
| --- | --- | --- | --- | --- |
| 760 | 761 | 243.3 ± 1.5 | 37.85 ± 0.45 | 1.731 ± 0.021 |

A melt that is still settling, or boiling, shows a drift. These are successive tenths of each measured stretch, as the enthalpy and V.

| Tenth | 760 K |
| --- | --- |
| 1 | 240.2, 37.36 |
| 2 | 244.3, 37.77 |
| 3 | 245.3, 38.05 |
| 4 | 245.0, 38.52 |
| 5 | 245.5, 38.36 |
| 6 | 244.4, 38.64 |
| 7 | 240.9, 38.03 |
| 8 | 242.2, 36.96 |
| 9 | 245.7, 37.23 |
| 10 | 239.0, 37.59 |

## Structure

g(r) is the density of one element's atoms at a distance r from another's, over their mean density. It was gathered in steps of 0.05 Å, and is printed in steps of 0.1 Å from the first that isn't empty.

At 760 K:

| r (Å) | B–B | B–Al | B–P | B–Cl | B–Co | B–Cu | Al–Al | Al–P | Al–Cl | Al–Co | Al–Cu | P–P | P–Cl | P–Co | P–Cu | Cl–Cl | Cl–Co | Cl–Cu | Co–Co | Co–Cu | Cu–Cu |
| --- | --- | --- | --- | --- | --- | --- | --- | --- | --- | --- | --- | --- | --- | --- | --- | --- | --- | --- | --- | --- | --- |
| 1.55 | 0 | 0 | 0 | 0.20 | 0 | 0 | 0 | 0 | 0 | 0 | 0 | 0 | 0 | 0 | 0 | 0 | 0 | 0 | 0 | 0 | 0 |
| 1.65 | 0 | 0 | 0 | 10.36 | 0 | 0 | 0 | 0 | 0 | 0 | 0 | 0 | 0 | 0 | 0 | 0 | 0 | 0 | 0 | 0 | 0 |
| 1.75 | 0 | 0 | 0 | 26.15 | 0 | 0 | 0 | 0 | 0 | 0 | 0 | 0 | 0.09 | 0 | 0 | 0 | 0 | 0 | 0 | 0 | 0 |
| 1.85 | 0 | 0 | 0 | 7.39 | 0 | 0 | 0 | 0 | 0.01 | 0 | 0 | 0 | 5.82 | 0 | 0 | 0 | 0 | 0 | 0 | 0 | 0 |
| 1.95 | 0 | 0 | 0 | 0.41 | 0 | 0 | 0 | 0 | 0.81 | 0 | 0 | 0 | 18.51 | 0 | 0 | 0 | 0.01 | 0.23 | 0 | 0 | 0 |
| 2.05 | 0 | 0 | 0 | 0.01 | 0 | 0 | 0 | 0 | 10.00 | 0 | 0 | 0 | 11.90 | 0 | 0.51 | 0 | 0.47 | 2.94 | 0 | 0 | 0 |
| 2.15 | 0 | 0 | 0 | 0 | 0 | 0 | 0 | 0 | 17.27 | 0 | 0 | 0 | 3.44 | 0 | 1.27 | 0 | 4.96 | 6.54 | 0 | 0 | 0 |
| 2.25 | 0 | 0 | 0 | 0 | 0 | 0 | 0 | 0 | 8.20 | 0 | 0 | 0 | 0.31 | 0 | 1.25 | 0 | 11.46 | 5.47 | 0 | 0 | 0.09 |
| 2.35 | 0 | 0 | 0 | 0 | 0 | 0 | 0 | 0 | 2.07 | 0 | 0 | 0 | 0.02 | 0 | 0.63 | 0 | 9.89 | 3.10 | 0 | 0.02 | 0.57 |
| 2.45 | 0 | 0 | 0 | 0 | 0 | 0 | 0 | 0 | 0.40 | 0 | 0.01 | 0 | 0 | 0 | 0.14 | 0 | 4.56 | 1.73 | 0 | 0.04 | 1.37 |
| 2.55 | 0 | 0 | 0 | 0 | 0 | 0 | 0 | 0 | 0.06 | 0 | 0.09 | 0 | 0 | 0 | 0.04 | 0 | 1.69 | 1.06 | 0.25 | 0.43 | 2.18 |
| 2.65 | 0 | 0 | 0 | 0 | 0 | 0 | 0 | 0 | 0.01 | 0 | 0.26 | 0 | 0 | 0 | 0.03 | 0 | 0.56 | 0.76 | 0.12 | 0.69 | 2.82 |
| 2.75 | 0 | 0 | 0 | 0.01 | 0 | 0.01 | 0 | 0 | 0 | 0.04 | 0.56 | 0 | 0 | 0 | 0.02 | 0.03 | 0.24 | 0.66 | 1.07 | 1.30 | 2.41 |
| 2.85 | 0 | 0 | 0 | 0.03 | 0 | 0.01 | 0 | 0 | 0 | 0.03 | 0.91 | 0 | 0 | 0 | 0.01 | 0.27 | 0.11 | 0.56 | 3.58 | 1.80 | 2.78 |
| 2.95 | 0 | 0 | 0 | 0.02 | 0 | 0.04 | 0 | 0 | 0 | 0.25 | 1.31 | 0 | 0.01 | 0 | 0.05 | 0.84 | 0.10 | 0.55 | 3.82 | 2.32 | 2.56 |
| 3.05 | 0 | 0 | 0 | 0.04 | 0 | 0.02 | 0 | 0 | 0 | 0.47 | 1.86 | 0 | 0.04 | 0 | 0.03 | 1.36 | 0.10 | 0.64 | 7.42 | 2.98 | 2.46 |
| 3.15 | 0 | 0 | 0 | 0.11 | 0 | 0.05 | 0 | 0 | 0.01 | 0.60 | 2.06 | 0 | 0.07 | 0 | 0.04 | 1.55 | 0.11 | 0.62 | 5.49 | 3.43 | 2.34 |
| 3.25 | 0 | 0 | 0.04 | 0.11 | 0 | 0.10 | 0 | 0 | 0.01 | 0.62 | 2.14 | 0 | 0.13 | 0 | 0.05 | 1.58 | 0.15 | 0.71 | 4.53 | 3.47 | 2.53 |
| 3.35 | 0 | 0 | 0 | 0.17 | 0 | 0.12 | 0 | 0 | 0.04 | 0.63 | 2.40 | 0 | 0.21 | 0.04 | 0.11 | 1.70 | 0.17 | 0.68 | 4.56 | 3.80 | 2.31 |
| 3.45 | 0 | 0 | 0.07 | 0.24 | 0 | 0.16 | 0 | 0 | 0.04 | 0.87 | 2.37 | 0 | 0.28 | 0 | 0.14 | 1.93 | 0.20 | 0.75 | 4.72 | 3.17 | 2.11 |
| 3.55 | 0.07 | 0 | 0.16 | 0.27 | 0 | 0.14 | 0 | 0 | 0.09 | 0.71 | 2.07 | 0 | 0.31 | 0 | 0.17 | 2.01 | 0.24 | 0.81 | 3.47 | 3.46 | 2.10 |
| 3.65 | 0.06 | 0 | 0.06 | 0.35 | 0.03 | 0.25 | 0 | 0.02 | 0.17 | 0.87 | 2.01 | 0.06 | 0.43 | 0 | 0.11 | 1.92 | 0.34 | 0.81 | 3.78 | 3.20 | 1.97 |
| 3.75 | 0.23 | 0 | 0.14 | 0.42 | 0.03 | 0.23 | 0 | 0.02 | 0.23 | 0.90 | 1.79 | 0.06 | 0.47 | 0 | 0.15 | 1.64 | 0.41 | 0.84 | 3.99 | 3.15 | 1.82 |
| 3.85 | 0.17 | 0 | 0.25 | 0.55 | 0.03 | 0.26 | 0 | 0.05 | 0.32 | 1.01 | 1.50 | 0 | 0.57 | 0.03 | 0.18 | 1.48 | 0.45 | 0.86 | 3.94 | 2.56 | 1.69 |
| 3.95 | 0.26 | 0.02 | 0.10 | 0.55 | 0.08 | 0.35 | 0 | 0.02 | 0.45 | 0.78 | 1.42 | 0 | 0.61 | 0.03 | 0.25 | 1.35 | 0.50 | 0.87 | 3.28 | 2.20 | 1.63 |
| 4.05 | 0.40 | 0.03 | 0.15 | 0.62 | 0.07 | 0.35 | 0.02 | 0.21 | 0.51 | 0.76 | 1.16 | 0.05 | 0.80 | 0.07 | 0.23 | 1.28 | 0.62 | 0.92 | 3.56 | 1.99 | 1.41 |
| 4.15 | 0.38 | 0.16 | 0.24 | 0.74 | 0.02 | 0.38 | 0 | 0.20 | 0.61 | 0.39 | 1.03 | 0.19 | 0.75 | 0.05 | 0.32 | 1.28 | 0.73 | 0.95 | 1.71 | 1.66 | 1.52 |
| 4.25 | 0.49 | 0.16 | 0.31 | 0.82 | 0.25 | 0.50 | 0.04 | 0.28 | 0.68 | 0.25 | 0.90 | 0.18 | 0.86 | 0.09 | 0.36 | 1.22 | 0.84 | 0.98 | 1.39 | 1.64 | 1.34 |
| 4.35 | 0.64 | 0.14 | 0.43 | 0.82 | 0.19 | 0.52 | 0 | 0.29 | 0.77 | 0.17 | 0.85 | 0.26 | 0.91 | 0.15 | 0.33 | 1.09 | 0.89 | 0.99 | 1.08 | 1.42 | 1.35 |
| 4.45 | 0.94 | 0.34 | 0.49 | 0.91 | 0.16 | 0.50 | 0.05 | 0.58 | 0.85 | 0.25 | 0.76 | 0.20 | 0.86 | 0.29 | 0.38 | 0.93 | 1.00 | 1.02 | 0.78 | 1.30 | 1.14 |
| 4.55 | 0.90 | 0.36 | 0.49 | 0.96 | 0.18 | 0.56 | 0.02 | 0.56 | 0.93 | 0.09 | 0.79 | 0.12 | 0.93 | 0.16 | 0.46 | 0.83 | 1.03 | 1.06 | 0.75 | 1.16 | 1.26 |
| 4.65 | 0.83 | 0.55 | 0.79 | 1.07 | 0.28 | 0.63 | 0.10 | 0.81 | 0.98 | 0.23 | 0.71 | 0.49 | 1.01 | 0.28 | 0.57 | 0.77 | 1.09 | 1.09 | 0.26 | 1.22 | 1.20 |
| 4.75 | 0.90 | 0.67 | 0.79 | 1.07 | 0.56 | 0.60 | 0.14 | 0.73 | 1.09 | 0.22 | 0.77 | 0.43 | 1.12 | 0.25 | 0.64 | 0.73 | 1.16 | 1.12 | 0.61 | 1.19 | 1.17 |
| 4.85 | 1.35 | 0.80 | 0.90 | 1.14 | 0.47 | 0.74 | 0.21 | 1.24 | 1.15 | 0.24 | 0.76 | 0.28 | 1.25 | 0.45 | 0.60 | 0.71 | 1.20 | 1.15 | 0.66 | 1.27 | 1.17 |
| 4.95 | 1.20 | 0.98 | 1.19 | 1.17 | 0.51 | 0.60 | 0.27 | 1.31 | 1.22 | 0.20 | 0.85 | 0.59 | 1.20 | 0.58 | 0.73 | 0.72 | 1.29 | 1.15 | 0.36 | 1.26 | 1.13 |
| 5.05 | 1.57 | 1.12 | 1.19 | 1.13 | 0.40 | 0.66 | 0.38 | 1.70 | 1.29 | 0.39 | 0.84 | 0.51 | 1.23 | 0.51 | 0.72 | 0.73 | 1.27 | 1.18 | 0.51 | 1.19 | 1.20 |
| 5.15 | 1.44 | 1.05 | 1.23 | 1.15 | 0.54 | 0.81 | 0.52 | 1.78 | 1.30 | 0.37 | 0.80 | 0.58 | 1.23 | 0.52 | 0.78 | 0.74 | 1.31 | 1.22 | 0.61 | 1.20 | 1.21 |
| 5.25 | 1.24 | 1.00 | 1.80 | 1.16 | 0.72 | 0.71 | 0.56 | 1.86 | 1.32 | 0.56 | 0.87 | 0.71 | 1.19 | 0.84 | 0.87 | 0.74 | 1.32 | 1.25 | 0.62 | 1.27 | 1.21 |
| 5.35 | 1.70 | 1.29 | 1.66 | 1.08 | 0.91 | 0.81 | 0.68 | 2.13 | 1.31 | 0.63 | 0.84 | 0.74 | 1.12 | 0.81 | 0.90 | 0.77 | 1.33 | 1.24 | 0.79 | 1.21 | 1.25 |
| 5.45 | 1.67 | 1.24 | 1.59 | 1.04 | 0.88 | 0.84 | 0.95 | 2.05 | 1.32 | 0.82 | 0.95 | 0.93 | 1.11 | 0.81 | 0.96 | 0.79 | 1.25 | 1.21 | 0.44 | 1.30 | 1.25 |
| 5.55 | 1.16 | 1.47 | 1.61 | 1.02 | 0.90 | 0.85 | 0.73 | 2.16 | 1.25 | 0.70 | 0.90 | 0.76 | 1.07 | 0.99 | 0.94 | 0.81 | 1.37 | 1.16 | 0.95 | 1.44 | 1.24 |
| 5.65 | 1.63 | 1.34 | 1.69 | 0.96 | 1.11 | 0.93 | 0.77 | 2.02 | 1.22 | 1.00 | 0.93 | 0.92 | 1.09 | 1.06 | 0.95 | 0.86 | 1.33 | 1.15 | 0.94 | 1.45 | 1.24 |
| 5.75 | 1.70 | 1.50 | 1.96 | 0.97 | 0.94 | 0.81 | 1.02 | 2.03 | 1.21 | 1.05 | 0.91 | 0.86 | 0.99 | 0.96 | 0.97 | 0.90 | 1.27 | 1.10 | 0.81 | 1.37 | 1.19 |
| 5.85 | 1.47 | 1.43 | 1.62 | 1.00 | 0.93 | 0.93 | 1.16 | 2.15 | 1.15 | 0.99 | 0.92 | 1.21 | 0.95 | 1.06 | 1.01 | 0.94 | 1.16 | 1.06 | 1.52 | 1.49 | 1.25 |
| 5.95 | 1.67 | 1.56 | 1.72 | 0.90 | 0.96 | 0.88 | 1.28 | 2.08 | 1.03 | 1.12 | 1.01 | 1.06 | 0.96 | 1.19 | 1.04 | 0.98 | 1.07 | 1.01 | 1.26 | 1.52 | 1.24 |

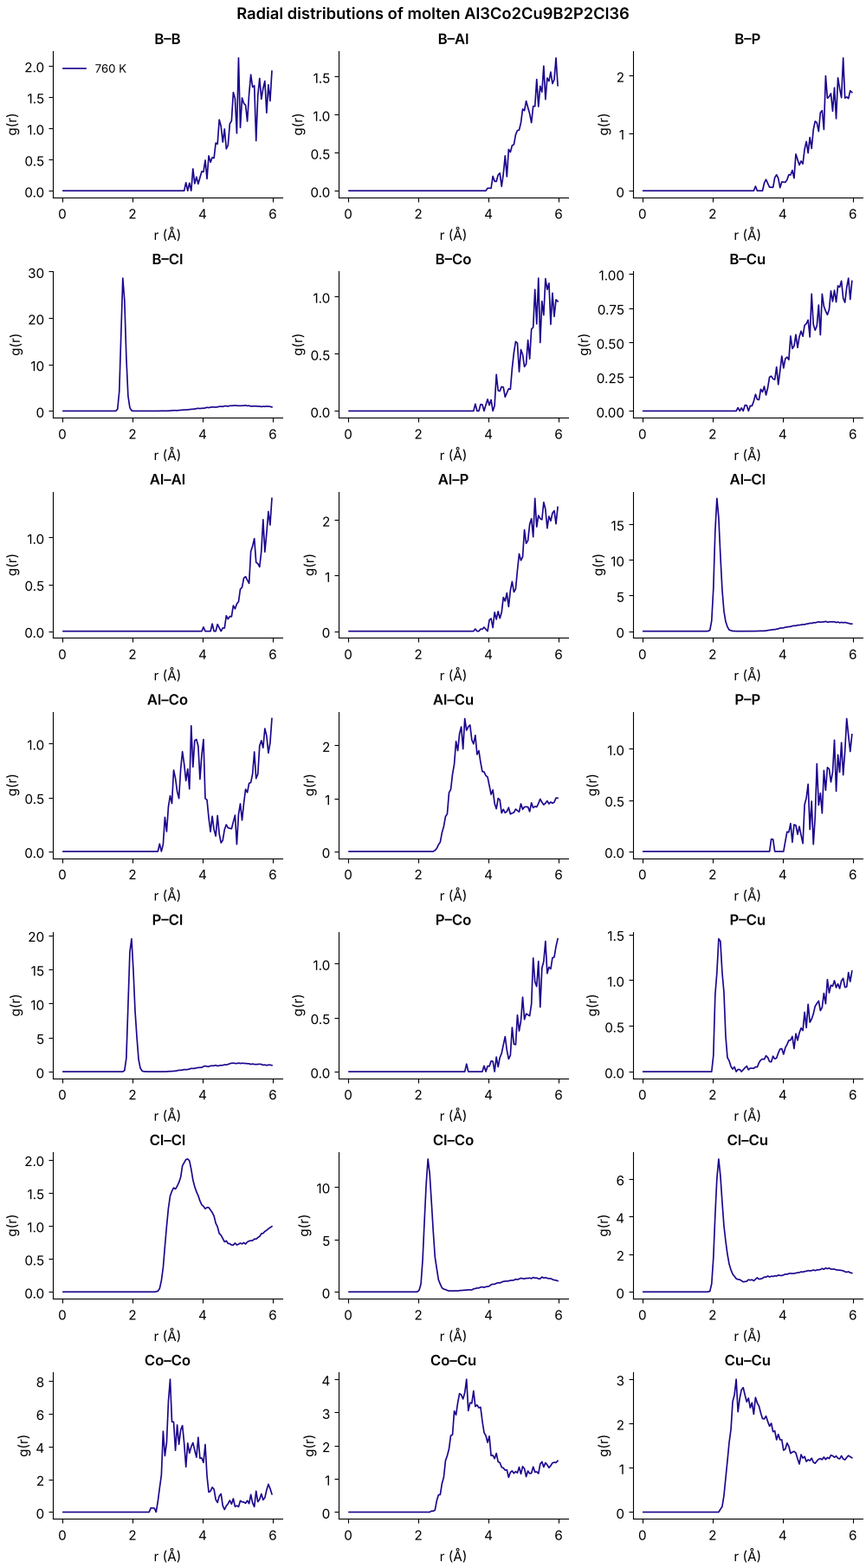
The radial distribution of each pair of elements in molten Al3Co2Cu9B2P2Cl36, at 760 K.

The number of neighbours is the integral of 4πr²ρ g(r) out to the minimum after the first peak, on the finer steps. A peak under 0.8 doesn't count, and a pair is left out unless g(r), smoothed, then falls to under 1 and under 0.6 of the peak within the range gathered.

| T (K) | Pair | Peak (Å) | Height | Minimum (Å) | Of the second round the first | Of the first round the second |
| --- | --- | --- | --- | --- | --- | --- |
| 760 | B–Cl | 1.73 | 28.6 | 2.20 | 3.00 | 0.17 |
| 760 | Al–Cl | 2.12 | 18.6 | 2.80 | 4.00 | 0.33 |
| 760 | Al–Co | 3.68 | 1.2 | 4.60 | 0.16 | 0.24 |
| 760 | Al–Cu | 3.33 | 2.5 | 4.70 | 2.10 | 0.70 |
| 760 | P–Cl | 1.98 | 19.5 | 2.55 | 3.50 | 0.19 |
| 760 | P–Cu | 2.18 | 1.5 | 2.80 | 0.11 | 0.02 |
| 760 | Cl–Cl | 3.58 | 2.0 | 4.90 | 8.51 | 8.51 |
| 760 | Cl–Co | 2.27 | 12.6 | 3.00 | 0.23 | 4.06 |
| 760 | Cl–Cu | 2.18 | 7.1 | 2.95 | 0.68 | 2.72 |
| 760 | Co–Co | 3.08 | 8.1 | 4.70 | 0.96 | 0.96 |

## Diffusion

The mean squared displacement of B, in Å²:

| Time (ps) | 760 K |
| --- | --- |
| 0.1 | 0.19 |
| 0.2 | 0.60 |
| 0.3 | 1.15 |
| 0.4 | 1.81 |
| 0.7 | 3.95 |
| 1.2 | 7.60 |
| 1.9 | 12.35 |
| 3.1 | 19.21 |
| 5.0 | 28.68 |
| 7.5 | 40.77 |
| 10.0 | 50.86 |
| 12.5 | 60.21 |
| 15.0 | 70.88 |
| 17.5 | 84.94 |
| 20.0 | 99.08 |

The mean squared displacement of Al, in Å²:

| Time (ps) | 760 K |
| --- | --- |
| 0.1 | 0.16 |
| 0.2 | 0.36 |
| 0.3 | 0.65 |
| 0.4 | 0.93 |
| 0.7 | 1.84 |
| 1.2 | 3.34 |
| 1.9 | 5.28 |
| 3.1 | 8.35 |
| 5.0 | 13.05 |
| 7.5 | 18.98 |
| 10.0 | 24.31 |
| 12.5 | 30.07 |
| 15.0 | 35.27 |
| 17.5 | 40.97 |
| 20.0 | 44.40 |

The mean squared displacement of P, in Å²:

| Time (ps) | 760 K |
| --- | --- |
| 0.1 | 0.14 |
| 0.2 | 0.46 |
| 0.3 | 0.89 |
| 0.4 | 1.35 |
| 0.7 | 2.79 |
| 1.2 | 4.99 |
| 1.9 | 7.69 |
| 3.1 | 11.71 |
| 5.0 | 16.45 |
| 7.5 | 21.87 |
| 10.0 | 27.70 |
| 12.5 | 34.15 |
| 15.0 | 41.61 |
| 17.5 | 49.06 |
| 20.0 | 55.22 |

The mean squared displacement of Cl, in Å²:

| Time (ps) | 760 K |
| --- | --- |
| 0.1 | 0.28 |
| 0.2 | 0.80 |
| 0.3 | 1.41 |
| 0.4 | 2.06 |
| 0.7 | 3.99 |
| 1.2 | 6.76 |
| 1.9 | 9.96 |
| 3.1 | 14.45 |
| 5.0 | 20.42 |
| 7.5 | 27.51 |
| 10.0 | 33.76 |
| 12.5 | 40.12 |
| 15.0 | 46.67 |
| 17.5 | 53.90 |
| 20.0 | 59.57 |

The mean squared displacement of Co, in Å²:

| Time (ps) | 760 K |
| --- | --- |
| 0.1 | 0.16 |
| 0.2 | 0.39 |
| 0.3 | 0.56 |
| 0.4 | 0.74 |
| 0.7 | 1.30 |
| 1.2 | 2.18 |
| 1.9 | 3.28 |
| 3.1 | 4.94 |
| 5.0 | 7.46 |
| 7.5 | 10.58 |
| 10.0 | 13.69 |
| 12.5 | 16.72 |
| 15.0 | 19.61 |
| 17.5 | 23.41 |
| 20.0 | 25.72 |

The mean squared displacement of Cu, in Å²:

| Time (ps) | 760 K |
| --- | --- |
| 0.1 | 0.22 |
| 0.2 | 0.67 |
| 0.3 | 1.12 |
| 0.4 | 1.52 |
| 0.7 | 2.62 |
| 1.2 | 4.37 |
| 1.9 | 6.68 |
| 3.1 | 10.34 |
| 5.0 | 16.15 |
| 7.5 | 23.32 |
| 10.0 | 29.92 |
| 12.5 | 36.97 |
| 15.0 | 43.45 |
| 17.5 | 49.90 |
| 20.0 | 55.06 |

D is a sixth of the slope between a tenth and four tenths of the run, with an error from resampling the atoms. The table has it in 10⁻⁵ cm²/s, which is a tenth of an Å²/ps.

| Element | 760 K |
| --- | --- |
| B | 7.61 ± 1.33 |
| Al | 3.55 ± 0.34 |
| P | 4.39 ± 0.43 |
| Cl | 4.36 ± 0.18 |
| Co | 2.06 ± 0.24 |
| Cu | 4.37 ± 0.34 |

## Ionic conductivity

If the ions moved independently with their nominal charges, σ would be Σ N q² D / (V kT), which is 16.02 S/cm when q is in e, D in Å²/ps, V in Å³ and kT in eV. At 760 K that is 16.02 × (16 × 3² × 0.7609 + 24 × 3² × 0.3548 + 16 × 3² × 0.4395 + 288 × 1² × 0.4360 + 16 × 3² × 0.2056 + 72 × 1² × 0.4367)/(16352 × 0.0655) = 6.52 S/cm. Ions that are bound in a complex move together and carry less. So the second value uses the growth of the squared total dipole, Σ q r, between 1 and 3 ps, in the place of 6 t Σ N q² D. Its error is from five blocks.

| T (K) | Independent (S/cm) | Dipole's growth over 6 t V (e²/Å ps) | Together (S/cm) |
| --- | --- | --- | --- |
| 760 | 6.52 ± 0.33 | 1.80e-3 ± 2.63e-4 | 0.44 ± 0.06 |

## Viscosity

The viscosity is V/kT times the integral of a shear stress's correlation with itself. Five independent shear stresses were followed, each in two halves of the run, and the error is the standard error of those ten. The table has the integral in mPa s against its upper limit.

| Limit (ps) | 760 K |
| --- | --- |
| 0.2 | 0.32 ± 0.03 |
| 0.4 | 0.40 ± 0.03 |
| 0.6 | 0.44 ± 0.04 |
| 0.8 | 0.49 ± 0.05 |
| 1.0 | 0.52 ± 0.06 |
| 1.2 | 0.56 ± 0.06 |
| 1.4 | 0.60 ± 0.06 |
| 1.6 | 0.66 ± 0.07 |
| 1.8 | 0.70 ± 0.08 |
| 2.0 | 0.74 ± 0.08 |
| 2.2 | 0.79 ± 0.08 |
| 2.4 | 0.81 ± 0.08 |
| 2.6 | 0.85 ± 0.09 |
| 2.8 | 0.88 ± 0.10 |
| 3.0 | 0.89 ± 0.11 |
| 3.2 | 0.88 ± 0.10 |
| 3.4 | 0.89 ± 0.11 |
| 3.6 | 0.91 ± 0.12 |
| 3.8 | 0.95 ± 0.13 |
| 4.0 | 0.95 ± 0.12 |

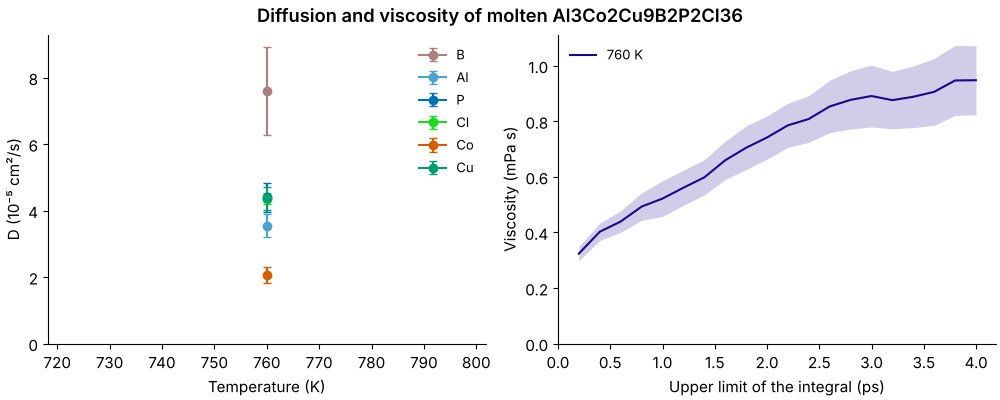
Each element's diffusion coefficient in molten Al3Co2Cu9B2P2Cl36 at the one temperature that was kept (left), and the Green–Kubo integral of its shear stress with its standard error (right). Its noise grows with the limit, so a viscosity is read from the first stretch that rises by under 15%, if there is one, and leaves out any later drift.

Noise grows with the limit, so the value taken is the mean over the first stretch, from 0.6, 1, 1.4 or 2 ps to twice that, in which the integral rises by under 15%. Half that stretch's change is added to its error in quadrature. Failing such a stretch the last is used, and gives only a lower limit if the rise is larger than the error. At 760 K it is over 0.87 ± 0.15 mPa s, from 2 to 4 ps.

In the runs of the melt the potential warned, for 53% of the configurations, that its answers are less reliable.
